# The melt: density, structure, diffusion and viscosity: Zn4Cu5Si2, polymorph F1

Zn4Cu5Si2 is treated as an alloy, with no charges.

Classical molecular dynamics of the melt in a learned interatomic potential, with diffusion from mean squared displacements and viscosity from the Green–Kubo relation. A melt has no memory of a polymorph, so this holds for the composition. The box holds 396 atoms for 82 ps, so the melt cannot part into two liquids or lose a gas as a real one might, and diffusion in so small a box is somewhat too slow. The nuclei are classical, and the potential has no explicit electrons.

A box of 396 atoms was melted at 1513 K and drawn out into a cube. Copies were run at 1.05, 1.2 and 1.35 times 1000 K, from which a slab of polymorph F1 showed signs of melting beside its melt in the runs on the crystal. The melting point may lie well below that. Each settled for 12 ps and was measured for 20 ps at zero pressure, and then ran for 50 ps at its mean volume with a weak thermostat. The time step was 3 fs.

A run is left out if it swelled to over 2.5 times the volume of the crystal at rest, as when something boils off, or if its volume drifted steadily by over 6% from the first three tenths of the measured stretch to the last three. So is any run hotter than one that swelled.

| T (K) | Volume over the crystal's | Drift (%) | Kept |
| --- | --- | --- | --- |
| 1050 | 1.13 ± 0.01 | -0.5 | yes |
| 1200 | 1.15 ± 0.01 | 0.1 | yes |
| 1350 | 1.17 ± 0.01 | 0.2 | yes |

## Density and heat capacity

The enthalpy is measured from the crystal at rest, whose volume is 12.95 Å³ per atom. Errors are from five blocks, and are doubled, since a melt's blocks are correlated. The density is 1.66054 × 57.765/V, where 57.765 is the mean atomic mass.

| T set (K) | T found (K) | Enthalpy (meV/atom) | V (Å³/atom) | Density (g/cm³) |
| --- | --- | --- | --- | --- |
| 1050 | 1034 | 407.6 ± 5.8 | 14.64 ± 0.07 | 6.550 ± 0.030 |
| 1200 | 1181 | 459.3 ± 3.4 | 14.89 ± 0.03 | 6.440 ± 0.013 |
| 1350 | 1334 | 512.0 ± 6.4 | 15.15 ± 0.02 | 6.331 ± 0.008 |

A melt that is still settling, or boiling, shows a drift. These are successive tenths of each measured stretch, as the enthalpy and V.

| Tenth | 1050 K | 1200 K | 1350 K |
| --- | --- | --- | --- |
| 1 | 410.0, 14.66 | 449.6, 14.88 | 524.2, 15.24 |
| 2 | 409.5, 14.66 | 461.8, 14.91 | 501.6, 15.08 |
| 3 | 418.6, 14.77 | 455.7, 14.86 | 509.7, 15.16 |
| 4 | 416.4, 14.75 | 454.9, 14.85 | 507.6, 15.15 |
| 5 | 405.1, 14.60 | 463.1, 14.93 | 497.2, 15.05 |
| 6 | 396.8, 14.55 | 458.5, 14.95 | 507.9, 15.18 |
| 7 | 401.8, 14.55 | 454.0, 14.87 | 508.6, 15.10 |
| 8 | 404.9, 14.62 | 474.7, 14.96 | 519.0, 15.24 |
| 9 | 408.4, 14.62 | 459.7, 14.89 | 514.9, 15.15 |
| 10 | 404.1, 14.66 | 461.0, 14.84 | 529.1, 15.18 |

A straight line's slope is Σ (T − T̄) y / Σ (T − T̄)², with the temperatures found, and its error is from the points' errors or their scatter, whichever is larger. With y = ln V the expansion is 5.11/45006 = 114 ± 16 × 10⁻⁶/K, and with y the enthalpy the heat capacity is 15662/45006 = 0.3480 meV/K per atom, or 4.04 ± 0.33 k.

## Structure

g(r) is the density of one element's atoms at a distance r from another's, over their mean density. It was gathered in steps of 0.05 Å, and is printed in steps of 0.1 Å from the first that isn't empty.

At 1050 K:

| r (Å) | Si–Si | Si–Cu | Si–Zn | Cu–Cu | Cu–Zn | Zn–Zn |
| --- | --- | --- | --- | --- | --- | --- |
| 2.05 | 0.01 | 0.13 | 0 | 0.01 | 0.01 | 0 |
| 2.15 | 0.08 | 0.96 | 0.05 | 0.10 | 0.12 | 0.03 |
| 2.25 | 0.57 | 2.67 | 0.30 | 0.57 | 0.69 | 0.24 |
| 2.35 | 1.23 | 4.04 | 0.99 | 1.45 | 1.71 | 0.83 |
| 2.45 | 1.68 | 4.16 | 1.62 | 2.36 | 2.71 | 1.70 |
| 2.55 | 1.44 | 3.16 | 2.03 | 2.62 | 3.00 | 2.37 |
| 2.65 | 1.17 | 2.29 | 1.92 | 2.29 | 2.67 | 2.45 |
| 2.75 | 0.86 | 1.57 | 1.69 | 1.87 | 2.20 | 2.32 |
| 2.85 | 0.71 | 1.10 | 1.46 | 1.43 | 1.66 | 1.97 |
| 2.95 | 0.61 | 0.81 | 1.22 | 1.09 | 1.28 | 1.62 |
| 3.05 | 0.56 | 0.66 | 1.00 | 0.84 | 0.98 | 1.35 |
| 3.15 | 0.62 | 0.52 | 0.94 | 0.70 | 0.79 | 1.08 |
| 3.25 | 0.60 | 0.48 | 0.79 | 0.59 | 0.66 | 0.93 |
| 3.35 | 0.60 | 0.48 | 0.74 | 0.51 | 0.59 | 0.77 |
| 3.45 | 0.69 | 0.46 | 0.72 | 0.51 | 0.54 | 0.69 |
| 3.55 | 0.73 | 0.48 | 0.71 | 0.50 | 0.52 | 0.63 |
| 3.65 | 0.79 | 0.54 | 0.74 | 0.55 | 0.52 | 0.63 |
| 3.75 | 0.92 | 0.59 | 0.74 | 0.59 | 0.55 | 0.62 |
| 3.85 | 1.06 | 0.68 | 0.83 | 0.67 | 0.59 | 0.64 |
| 3.95 | 1.15 | 0.80 | 0.91 | 0.79 | 0.67 | 0.68 |
| 4.05 | 1.34 | 0.90 | 0.99 | 0.93 | 0.78 | 0.73 |
| 4.15 | 1.36 | 1.04 | 1.06 | 1.07 | 0.89 | 0.82 |
| 4.25 | 1.41 | 1.11 | 1.12 | 1.18 | 0.96 | 0.93 |
| 4.35 | 1.37 | 1.23 | 1.20 | 1.28 | 1.12 | 1.00 |
| 4.45 | 1.40 | 1.24 | 1.23 | 1.31 | 1.17 | 1.09 |
| 4.55 | 1.28 | 1.27 | 1.23 | 1.32 | 1.24 | 1.14 |
| 4.65 | 1.24 | 1.26 | 1.24 | 1.33 | 1.28 | 1.21 |
| 4.75 | 1.23 | 1.23 | 1.20 | 1.29 | 1.28 | 1.19 |
| 4.85 | 1.11 | 1.19 | 1.16 | 1.22 | 1.27 | 1.19 |
| 4.95 | 0.97 | 1.14 | 1.12 | 1.19 | 1.23 | 1.17 |
| 5.05 | 0.84 | 1.06 | 1.06 | 1.12 | 1.17 | 1.17 |
| 5.15 | 0.83 | 0.97 | 1.00 | 1.05 | 1.13 | 1.13 |
| 5.25 | 0.79 | 0.91 | 0.95 | 0.96 | 1.06 | 1.09 |
| 5.35 | 0.77 | 0.86 | 0.89 | 0.89 | 0.98 | 1.01 |
| 5.45 | 0.75 | 0.84 | 0.86 | 0.83 | 0.93 | 0.97 |
| 5.55 | 0.72 | 0.82 | 0.84 | 0.79 | 0.89 | 0.92 |
| 5.65 | 0.78 | 0.82 | 0.84 | 0.78 | 0.85 | 0.89 |
| 5.75 | 0.83 | 0.83 | 0.84 | 0.78 | 0.84 | 0.85 |
| 5.85 | 0.86 | 0.87 | 0.87 | 0.79 | 0.82 | 0.86 |
| 5.95 | 0.91 | 0.93 | 0.90 | 0.82 | 0.84 | 0.85 |

At 1200 K:

| r (Å) | Si–Si | Si–Cu | Si–Zn | Cu–Cu | Cu–Zn | Zn–Zn |
| --- | --- | --- | --- | --- | --- | --- |
| 1.95 | 0 | 0.01 | 0 | 0 | 0 | 0 |
| 2.05 | 0.01 | 0.16 | 0 | 0.01 | 0.01 | 0 |
| 2.15 | 0.17 | 1.01 | 0.06 | 0.14 | 0.15 | 0.05 |
| 2.25 | 0.68 | 2.68 | 0.38 | 0.66 | 0.74 | 0.27 |
| 2.35 | 1.28 | 3.81 | 1.06 | 1.61 | 1.77 | 0.85 |
| 2.45 | 1.68 | 3.70 | 1.65 | 2.31 | 2.68 | 1.70 |
| 2.55 | 1.45 | 3.00 | 1.98 | 2.54 | 2.84 | 2.19 |
| 2.65 | 1.20 | 2.17 | 1.93 | 2.23 | 2.56 | 2.35 |
| 2.75 | 0.95 | 1.59 | 1.71 | 1.79 | 2.13 | 2.18 |
| 2.85 | 0.84 | 1.11 | 1.43 | 1.44 | 1.63 | 1.96 |
| 2.95 | 0.58 | 0.88 | 1.26 | 1.12 | 1.27 | 1.59 |
| 3.05 | 0.58 | 0.67 | 1.07 | 0.88 | 1.01 | 1.29 |
| 3.15 | 0.58 | 0.57 | 0.91 | 0.73 | 0.82 | 1.08 |
| 3.25 | 0.56 | 0.51 | 0.86 | 0.64 | 0.71 | 0.93 |
| 3.35 | 0.60 | 0.49 | 0.79 | 0.57 | 0.62 | 0.82 |
| 3.45 | 0.69 | 0.48 | 0.75 | 0.54 | 0.59 | 0.75 |
| 3.55 | 0.72 | 0.52 | 0.75 | 0.53 | 0.57 | 0.68 |
| 3.65 | 0.79 | 0.54 | 0.75 | 0.55 | 0.56 | 0.64 |
| 3.75 | 0.95 | 0.61 | 0.78 | 0.62 | 0.59 | 0.65 |
| 3.85 | 1.04 | 0.67 | 0.83 | 0.70 | 0.63 | 0.66 |
| 3.95 | 1.15 | 0.79 | 0.89 | 0.78 | 0.69 | 0.70 |
| 4.05 | 1.25 | 0.91 | 0.96 | 0.90 | 0.78 | 0.76 |
| 4.15 | 1.34 | 0.99 | 1.05 | 1.02 | 0.89 | 0.83 |
| 4.25 | 1.31 | 1.10 | 1.12 | 1.15 | 0.98 | 0.89 |
| 4.35 | 1.38 | 1.17 | 1.14 | 1.21 | 1.06 | 0.97 |
| 4.45 | 1.34 | 1.23 | 1.20 | 1.27 | 1.15 | 1.03 |
| 4.55 | 1.32 | 1.22 | 1.24 | 1.31 | 1.21 | 1.11 |
| 4.65 | 1.20 | 1.25 | 1.22 | 1.29 | 1.27 | 1.16 |
| 4.75 | 1.17 | 1.23 | 1.20 | 1.31 | 1.28 | 1.17 |
| 4.85 | 1.09 | 1.19 | 1.18 | 1.27 | 1.24 | 1.18 |
| 4.95 | 0.96 | 1.11 | 1.13 | 1.17 | 1.21 | 1.18 |
| 5.05 | 0.92 | 1.05 | 1.07 | 1.13 | 1.16 | 1.15 |
| 5.15 | 0.90 | 0.99 | 1.02 | 1.05 | 1.12 | 1.11 |
| 5.25 | 0.83 | 0.92 | 0.98 | 0.98 | 1.06 | 1.06 |
| 5.35 | 0.76 | 0.87 | 0.91 | 0.89 | 1.00 | 1.05 |
| 5.45 | 0.79 | 0.86 | 0.88 | 0.86 | 0.93 | 0.97 |
| 5.55 | 0.77 | 0.82 | 0.85 | 0.82 | 0.89 | 0.93 |
| 5.65 | 0.81 | 0.82 | 0.86 | 0.81 | 0.87 | 0.89 |
| 5.75 | 0.85 | 0.85 | 0.88 | 0.80 | 0.84 | 0.90 |
| 5.85 | 0.86 | 0.86 | 0.88 | 0.80 | 0.85 | 0.86 |
| 5.95 | 0.87 | 0.92 | 0.91 | 0.83 | 0.87 | 0.87 |

At 1350 K:

| r (Å) | Si–Si | Si–Cu | Si–Zn | Cu–Cu | Cu–Zn | Zn–Zn |
| --- | --- | --- | --- | --- | --- | --- |
| 1.95 | 0 | 0.01 | 0 | 0 | 0 | 0 |
| 2.05 | 0.01 | 0.22 | 0.01 | 0.02 | 0.02 | 0 |
| 2.15 | 0.15 | 1.17 | 0.10 | 0.21 | 0.22 | 0.07 |
| 2.25 | 0.71 | 2.72 | 0.49 | 0.79 | 0.84 | 0.36 |
| 2.35 | 1.37 | 3.58 | 1.09 | 1.71 | 1.82 | 0.96 |
| 2.45 | 1.57 | 3.51 | 1.72 | 2.29 | 2.51 | 1.66 |
| 2.55 | 1.39 | 2.91 | 1.92 | 2.35 | 2.67 | 2.13 |
| 2.65 | 1.12 | 2.16 | 1.90 | 2.16 | 2.34 | 2.26 |
| 2.75 | 0.92 | 1.59 | 1.64 | 1.79 | 2.01 | 2.05 |
| 2.85 | 0.70 | 1.17 | 1.43 | 1.39 | 1.61 | 1.82 |
| 2.95 | 0.70 | 0.92 | 1.22 | 1.12 | 1.28 | 1.56 |
| 3.05 | 0.60 | 0.73 | 1.06 | 0.90 | 1.02 | 1.29 |
| 3.15 | 0.62 | 0.63 | 0.94 | 0.77 | 0.86 | 1.15 |
| 3.25 | 0.58 | 0.55 | 0.87 | 0.66 | 0.75 | 0.96 |
| 3.35 | 0.65 | 0.53 | 0.79 | 0.60 | 0.67 | 0.87 |
| 3.45 | 0.68 | 0.53 | 0.76 | 0.58 | 0.62 | 0.77 |
| 3.55 | 0.74 | 0.56 | 0.76 | 0.57 | 0.60 | 0.75 |
| 3.65 | 0.78 | 0.59 | 0.80 | 0.61 | 0.60 | 0.70 |
| 3.75 | 0.87 | 0.64 | 0.81 | 0.63 | 0.63 | 0.67 |
| 3.85 | 1.06 | 0.74 | 0.83 | 0.71 | 0.67 | 0.71 |
| 3.95 | 1.00 | 0.79 | 0.88 | 0.80 | 0.72 | 0.74 |
| 4.05 | 1.15 | 0.89 | 0.97 | 0.91 | 0.79 | 0.76 |
| 4.15 | 1.25 | 1.01 | 1.03 | 1.01 | 0.89 | 0.84 |
| 4.25 | 1.26 | 1.06 | 1.08 | 1.10 | 0.96 | 0.89 |
| 4.35 | 1.31 | 1.14 | 1.14 | 1.19 | 1.05 | 0.97 |
| 4.45 | 1.38 | 1.18 | 1.16 | 1.26 | 1.13 | 1.04 |
| 4.55 | 1.32 | 1.22 | 1.22 | 1.27 | 1.17 | 1.08 |
| 4.65 | 1.27 | 1.22 | 1.21 | 1.28 | 1.21 | 1.14 |
| 4.75 | 1.18 | 1.21 | 1.19 | 1.27 | 1.21 | 1.17 |
| 4.85 | 1.14 | 1.18 | 1.15 | 1.24 | 1.22 | 1.17 |
| 4.95 | 1.02 | 1.13 | 1.10 | 1.19 | 1.19 | 1.17 |
| 5.05 | 0.91 | 1.08 | 1.06 | 1.12 | 1.15 | 1.16 |
| 5.15 | 0.88 | 1.01 | 1.01 | 1.05 | 1.09 | 1.11 |
| 5.25 | 0.84 | 0.96 | 0.96 | 0.97 | 1.06 | 1.08 |
| 5.35 | 0.83 | 0.90 | 0.93 | 0.93 | 0.99 | 1.03 |
| 5.45 | 0.78 | 0.88 | 0.90 | 0.88 | 0.95 | 0.98 |
| 5.55 | 0.76 | 0.86 | 0.87 | 0.85 | 0.90 | 0.95 |
| 5.65 | 0.80 | 0.88 | 0.87 | 0.83 | 0.89 | 0.90 |
| 5.75 | 0.83 | 0.87 | 0.86 | 0.84 | 0.88 | 0.91 |
| 5.85 | 0.90 | 0.89 | 0.90 | 0.84 | 0.87 | 0.89 |
| 5.95 | 0.98 | 0.93 | 0.92 | 0.86 | 0.89 | 0.91 |

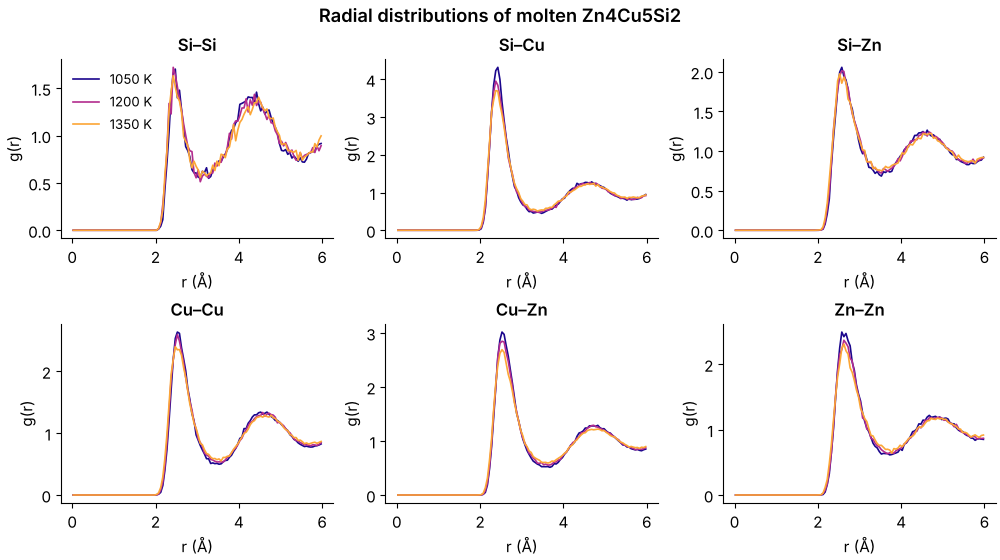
The radial distribution of each pair of elements in molten Zn4Cu5Si2, at 1050, 1200 and 1350 K.

The number of neighbours is the integral of 4πr²ρ g(r) out to the minimum after the first peak, on the finer steps. A peak under 0.8 doesn't count, and a pair is left out unless g(r), smoothed, then falls to under 1 and under 0.6 of the peak within the range gathered.

| T (K) | Pair | Peak (Å) | Height | Minimum (Å) | Of the second round the first | Of the first round the second |
| --- | --- | --- | --- | --- | --- | --- |
| 1050 | Si–Si | 2.48 | 1.7 | 3.05 | 0.90 | 0.90 |
| 1200 | Si–Si | 2.43 | 1.7 | 3.10 | 0.98 | 0.98 |
| 1350 | Si–Si | 2.43 | 1.6 | 3.25 | 1.08 | 1.08 |
| 1050 | Si–Cu | 2.43 | 4.3 | 3.50 | 6.14 | 2.46 |
| 1200 | Si–Cu | 2.38 | 4.0 | 3.40 | 5.69 | 2.28 |
| 1350 | Si–Cu | 2.38 | 3.7 | 3.45 | 5.75 | 2.30 |
| 1050 | Si–Zn | 2.58 | 2.1 | 3.55 | 3.96 | 1.98 |
| 1200 | Si–Zn | 2.58 | 2.0 | 3.55 | 3.99 | 2.00 |
| 1350 | Si–Zn | 2.53 | 2.0 | 3.50 | 3.80 | 1.90 |
| 1050 | Cu–Cu | 2.53 | 2.6 | 3.55 | 5.06 | 5.06 |
| 1200 | Cu–Cu | 2.53 | 2.6 | 3.55 | 5.08 | 5.08 |
| 1350 | Cu–Cu | 2.48 | 2.4 | 3.55 | 5.03 | 5.03 |
| 1050 | Cu–Zn | 2.53 | 3.0 | 3.65 | 4.88 | 6.10 |
| 1200 | Cu–Zn | 2.53 | 2.8 | 3.65 | 4.82 | 6.03 |
| 1350 | Cu–Zn | 2.53 | 2.7 | 3.60 | 4.59 | 5.74 |
| 1050 | Zn–Zn | 2.58 | 2.5 | 3.75 | 5.21 | 5.21 |
| 1200 | Zn–Zn | 2.62 | 2.4 | 3.75 | 5.08 | 5.08 |
| 1350 | Zn–Zn | 2.62 | 2.3 | 3.80 | 5.17 | 5.17 |

## Diffusion

The mean squared displacement of Si, in Å²:

| Time (ps) | 1050 K | 1200 K | 1350 K |
| --- | --- | --- | --- |
| 0.1 | 0.29 | 0.34 | 0.40 |
| 0.2 | 0.52 | 0.63 | 0.77 |
| 0.3 | 0.72 | 0.89 | 1.11 |
| 0.4 | 0.90 | 1.14 | 1.44 |
| 0.7 | 1.39 | 1.86 | 2.41 |
| 1.2 | 2.15 | 2.99 | 3.99 |
| 1.9 | 3.22 | 4.52 | 6.15 |
| 3.1 | 5.00 | 7.09 | 9.80 |
| 5.0 | 7.88 | 11.20 | 15.44 |
| 7.5 | 11.80 | 16.77 | 22.51 |
| 10.0 | 15.78 | 22.47 | 29.46 |
| 12.5 | 19.62 | 28.36 | 36.12 |
| 15.0 | 23.55 | 34.51 | 43.40 |
| 17.5 | 27.39 | 40.21 | 50.83 |
| 20.0 | 31.30 | 45.86 | 58.51 |

The mean squared displacement of Cu, in Å²:

| Time (ps) | 1050 K | 1200 K | 1350 K |
| --- | --- | --- | --- |
| 0.1 | 0.25 | 0.28 | 0.32 |
| 0.2 | 0.49 | 0.57 | 0.69 |
| 0.3 | 0.68 | 0.81 | 1.01 |
| 0.4 | 0.85 | 1.04 | 1.33 |
| 0.7 | 1.33 | 1.70 | 2.27 |
| 1.2 | 2.10 | 2.77 | 3.81 |
| 1.9 | 3.15 | 4.24 | 5.94 |
| 3.1 | 4.90 | 6.75 | 9.48 |
| 5.0 | 7.64 | 10.80 | 15.04 |
| 7.5 | 11.36 | 16.34 | 22.38 |
| 10.0 | 15.13 | 21.66 | 29.40 |
| 12.5 | 19.03 | 26.90 | 36.41 |
| 15.0 | 23.19 | 32.32 | 43.80 |
| 17.5 | 27.15 | 37.32 | 50.60 |
| 20.0 | 30.86 | 42.61 | 57.56 |

The mean squared displacement of Zn, in Å²:

| Time (ps) | 1050 K | 1200 K | 1350 K |
| --- | --- | --- | --- |
| 0.1 | 0.25 | 0.28 | 0.33 |
| 0.2 | 0.52 | 0.60 | 0.73 |
| 0.3 | 0.73 | 0.88 | 1.10 |
| 0.4 | 0.92 | 1.13 | 1.45 |
| 0.7 | 1.46 | 1.87 | 2.48 |
| 1.2 | 2.32 | 3.07 | 4.17 |
| 1.9 | 3.52 | 4.69 | 6.53 |
| 3.1 | 5.57 | 7.47 | 10.45 |
| 5.0 | 8.85 | 11.87 | 16.56 |
| 7.5 | 13.22 | 17.67 | 24.54 |
| 10.0 | 17.48 | 23.06 | 32.25 |
| 12.5 | 21.63 | 28.28 | 39.66 |
| 15.0 | 26.41 | 33.61 | 48.03 |
| 17.5 | 30.76 | 38.25 | 55.86 |
| 20.0 | 35.16 | 43.19 | 64.03 |

D is a sixth of the slope between a tenth and four tenths of the run, with an error from resampling the atoms. The table has it in 10⁻⁵ cm²/s, which is a tenth of an Å²/ps.

| Element | 1050 K | 1200 K | 1350 K |
| --- | --- | --- | --- |
| Si | 2.59 ± 0.20 | 3.87 ± 0.27 | 4.74 ± 0.32 |
| Cu | 2.60 ± 0.12 | 3.52 ± 0.17 | 4.71 ± 0.20 |
| Zn | 2.92 ± 0.16 | 3.46 ± 0.16 | 5.24 ± 0.26 |

## Viscosity

The viscosity is V/kT times the integral of a shear stress's correlation with itself. Five independent shear stresses were followed, each in two halves of the run, and the error is the standard error of those ten. The table has the integral in mPa s against its upper limit.

| Limit (ps) | 1050 K | 1200 K | 1350 K |
| --- | --- | --- | --- |
| 0.2 | 3.05 ± 0.15 | 2.36 ± 0.11 | 1.86 ± 0.13 |
| 0.4 | 4.00 ± 0.25 | 2.69 ± 0.20 | 2.06 ± 0.17 |
| 0.6 | 4.46 ± 0.30 | 2.77 ± 0.33 | 2.08 ± 0.21 |
| 0.8 | 4.69 ± 0.32 | 2.81 ± 0.43 | 2.04 ± 0.24 |
| 1.0 | 4.65 ± 0.37 | 2.93 ± 0.51 | 2.00 ± 0.26 |
| 1.2 | 4.73 ± 0.41 | 3.08 ± 0.57 | 1.96 ± 0.33 |
| 1.4 | 4.62 ± 0.45 | 3.18 ± 0.59 | 1.99 ± 0.34 |
| 1.6 | 4.51 ± 0.56 | 3.10 ± 0.61 | 2.05 ± 0.36 |
| 1.8 | 4.40 ± 0.61 | 3.21 ± 0.62 | 1.98 ± 0.33 |
| 2.0 | 4.55 ± 0.63 | 3.23 ± 0.65 | 2.08 ± 0.35 |
| 2.2 | 4.72 ± 0.76 | 3.30 ± 0.68 | 1.93 ± 0.30 |
| 2.4 | 4.88 ± 0.91 | 3.28 ± 0.73 | 1.83 ± 0.27 |
| 2.6 | 4.87 ± 1.01 | 3.19 ± 0.75 | 1.70 ± 0.24 |
| 2.8 | 4.74 ± 1.10 | 3.05 ± 0.80 | 1.60 ± 0.25 |
| 3.0 | 4.83 ± 1.15 | 3.14 ± 0.80 | 1.49 ± 0.33 |
| 3.2 | 4.92 ± 1.14 | 3.30 ± 0.85 | 1.39 ± 0.34 |
| 3.4 | 5.04 ± 1.09 | 3.54 ± 0.87 | 1.38 ± 0.34 |
| 3.6 | 5.32 ± 0.99 | 3.84 ± 0.89 | 1.31 ± 0.30 |
| 3.8 | 5.56 ± 0.95 | 3.89 ± 0.92 | 1.20 ± 0.27 |
| 4.0 | 5.62 ± 0.91 | 3.78 ± 1.02 | 1.01 ± 0.28 |

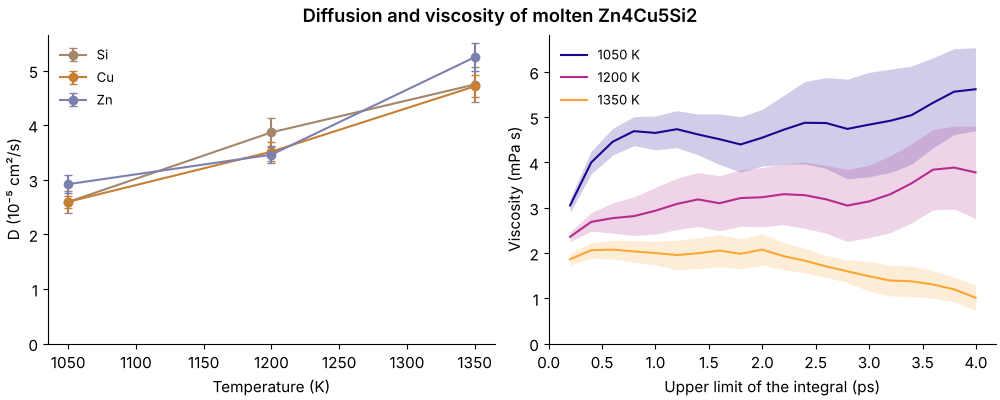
Each element's diffusion coefficient in molten Zn4Cu5Si2 against temperature (left), and the Green–Kubo integral of its shear stress with its standard error (right). Its noise grows with the limit, so a viscosity is read from the first stretch that rises by under 15%, if there is one, and leaves out any later drift.

Noise grows with the limit, so the value taken is the mean over the first stretch, from 0.6, 1, 1.4 or 2 ps to twice that, in which the integral rises by under 15%. Half that stretch's change is added to its error in quadrature. Failing such a stretch the last is used, and gives only a lower limit if the rise is larger than the error. At 1050 K it is 4.63 ± 0.38 mPa s, from 0.6 to 1.2 ps. At 1200 K it is 2.90 ± 0.49 mPa s, from 0.6 to 1.2 ps. At 1350 K it is 2.02 ± 0.27 mPa s, from 0.6 to 1.2 ps.
